# The orderings of TaTi4NbVPS16Cl4 on framework F2

The nominal charges in TaTi4NbVPS16Cl4 are Ta +5, Ti +4, Nb +5, V +5, P +5, S -2 and Cl -1. This lists ways in which its elements can be arranged on one framework, each relaxed, atoms and cell together. These energies come from a learned interatomic potential, not from DFT, and are for static structures at zero pressure.

Framework F2 was taken from state S19. In its cell of 56 atoms, P, Ti, V, Nb and Ta share sites, which gives 32432400 arrangements. With the shared sites taken as alike it has space group Cm, and 2 symmetry operations map the cell on itself. 1258 distinct ones were relaxed. A lattice cluster expansion proposed most of them, by importance sampling, but every energy is the potential's own.

The mean cell, in Å and degrees: a 9.362, b 10.841, c 12.154, α 108.4, β 96.0, γ 106.4
Its other atoms, in fractional coordinates:
S 0.974 0.025 0.752
S 0.401 0.356 0.624
S 0.699 0.184 0.813
S 0.677 0.202 0.565
S 0.994 0.167 0.674
S 0.380 0.219 0.707
S 0.631 0.852 0.762
S 0.994 0.783 0.868
S 0.723 0.776 0.502
S 0.650 0.607 0.878
S 0.448 0.934 0.563
S 0.927 0.451 0.815
S 0.744 0.918 0.423
S 0.631 0.466 0.957
S 0.341 0.996 0.836
S 0.745 0.532 0.618
S 0.477 0.529 0.255
S 0.900 0.857 0.125
S 0.197 0.684 0.314
S 0.177 0.702 0.066
S 0.493 0.667 0.173
S 0.880 0.717 0.205
S 0.134 0.351 0.264
S 0.497 0.283 0.369
S 0.228 0.279 0.005
S 0.151 0.107 0.377
S 0.949 0.434 0.063
S 0.425 0.949 0.316
S 0.244 0.418 0.924
S 0.127 0.964 0.454
S 0.838 0.496 0.334
S 0.241 0.032 0.115
Cl 0.876 0.106 0.015
Cl 0.782 0.141 0.289
Cl 0.596 0.238 0.089
Cl 0.043 0.393 0.544
Cl 0.374 0.604 0.512
Cl 0.287 0.641 0.795
Cl 0.093 0.738 0.585
Cl 0.535 0.892 0.044
The shared sites:
1 0.983 0.263 0.884
2 0.896 0.626 0.993
3 0.765 0.353 0.455
4 0.594 0.030 0.911
5 0.728 0.012 0.633
6 0.647 0.373 0.743
7 0.005 0.598 0.709
8 0.375 0.811 0.692
9 0.479 0.760 0.385
10 0.398 0.130 0.492
11 0.263 0.847 0.949
12 0.090 0.526 0.413
13 0.228 0.516 0.135
14 0.145 0.872 0.245
15 0.493 0.091 0.205
16 0.882 0.313 0.194

Each line gives the elements on the shared sites in that order, the space group before relaxing if it isn't P1, the number of arrangements that symmetry makes the same as this one, the relaxed volume in Å³/atom, and the energy in meV per atom above the lowest state of TaTi4NbVPS16Cl4 that the search found. These are the 100 lowest of the 1258, in no order.

Ti Ti V Ti Nb Ti P Ti Ti Ta V Ti Nb Ta P Ti, ×2, 19.61, +6.3
Ti Ti Ti Ti Ti Nb P Ti Ti Nb V Ti Ta Ta P V, ×2, 19.60, +6.7
Ti Nb V Ti Ta Ti P Ti Ti Ti Ti Ti Ta Nb P V, ×2, 19.59, +6.1
Ti Ti V Ti Ta Ti P V Ti Nb Ti Ti Nb Ta P Ti, ×2, 19.60, +7.3
Ti Ti Ti Ti Ta Ti P Ti Ti Nb V V Ta Nb P Ti, ×2, 19.61, +5.8
Ti Nb V Ti Ta Ti P Ti Ti Ti V Ti Ta Nb P Ti, ×2, 19.65, +0.3
Ti Ta V V Ta Ti P Ti Ti Nb Ti Ti Ti Nb P Ti, ×2, 19.60, +7.3
Ti Nb Ti V Ta Ti P Ti Ti Ti Ti V Ta Nb P Ti, ×2, 19.59, +7.6
Ti Nb V V Nb Ta P Ti Ti Ti Ti Ti Ti Ta P Ti, ×2, 19.59, +6.8
Ti Ti V Ti Nb Ta P Ti Ti Nb V Ti Ti Ta P Ti, ×2, 19.62, +3.4
Ti Nb V Ti Ti Ti P Ti Ti Nb V Ti Ta Ta P Ti, ×2, 19.63, +6.2
Nb Ti V Ti Nb Ti P Ti Ti Ta V Ti Ta Ti P Ti, ×2, 19.63, +6.8
Ti Ta V Ti Nb Ti P V Ti Ta Ti Ti Ti Nb P Ti, ×2, 19.59, +6.9
Ti Ti V Ti Nb Ta P Ti Ti Ti V Ti Nb Ta P Ti, ×1, 19.61, +4.6
Ti Nb V Ti Nb Ta P Ti Ti Ti V Ti Ti Ta P Ti, ×2, 19.61, +2.9
Ti Ta V Ti Nb Ta P Ti Ti Nb V Ti Ti Ti P Ti, ×2, 19.62, +4.5
Ti Nb V Ti Ta Nb P Ti Ti Ta V Ti Ti Ti P Ti, ×2, 19.63, +4.3
Ti Ta V Ti Ti Nb P Ti Ti Ta V Ti Ti Nb P Ti, ×1, 19.63, +5.5
Ti Ti Ti Ti Ta Nb P V Ti Nb Ti Ti Ta Ti P V, ×2, 19.59, +7.5
Ti Ti V Ti Ta Ti P Ti Ti Nb V Ti Ta Nb P Ti, ×2, 19.65, +2.4
Ti Ti V Ti Nb Ta P Ti Ti Nb V Ti Ta Ti P Ti, ×2, 19.64, +1.6
Ti Ti V Ti Ti Nb P Ti Ti Ta V Ti Ta Nb P Ti, ×2, 19.63, +5.1
Ti Nb V V Ta Ti P Ti Ti Ti Ti Ti Ta Nb P Ti, ×2, 19.62, +4.0
Ti Nb Ti Ti Ta Ti P Ti Ti Ti V V Ta Nb P Ti, ×2, 19.63, +3.4
Ti Ta V Ti Nb Ti P Ti Ti Ta V Ti Nb Ti P Ti, ×1, 19.63, +4.6
Nb Ti V Ti Ta Ti P Ti Ti Ti V Ti Ta Nb P Ti, ×2, 19.63, +7.0
Ti Nb Ti Ti Ti Ti P Ti Ti Ta V Ti Ta Nb P V, ×2, 19.61, +6.6
Ti Ti V Ti Ta Nb P Ti Ti Nb V Ti Ti Ta P Ti, ×2, 19.63, +3.1
Ti Ti Ti Ti Ta Nb P Ti Ti Ti V V Nb Ta P Ti, ×2, 19.61, +6.9
Ti Ta V Ti Ta Nb P Ti Ti Ti V Ti Nb Ti P Ti, ×2, 19.63, +3.6
Nb Ta V Ti Nb Ti P Ti Ti Ti V Ti Ti Ta P Ti, ×2, 19.62, +6.4
Ti Ti V Ti Ta Ta P Ti Ti Ti V Ti Nb Nb P Ti, ×2, 19.64, +3.5
Ti Nb V Ti Ta Ti P Ti Nb Ti V Ti Ta Ti P Ti, ×2, 19.63, +7.1
Ta Nb V Ti Ta Ti P Ti Ti Ti V Ti Ti Nb P Ti, ×2, 19.63, +7.0
Ti Ti V Ti Nb Ti P Ti Ti Nb V Ti Ta Ta P Ti, ×2, 19.63, +3.7
Ti Ta V Ti Nb Ti P Ti Ti Nb V Ti Ti Ta P Ti, ×2, 19.62, +4.4
Ti Ta V Ti Nb Ti P Ti Ti Ti V Ti Nb Ta P Ti, ×2, 19.61, +4.8
Ti Nb V Ti Ta Ti P Ti Nb Ti V Ti Ti Ta P Ti, ×2, 19.63, +5.9
Ti Nb V Ti Ti Ta P Ti Ti Nb V Ti Ta Ti P Ti, ×2, 19.63, +5.0
Ti Nb V Ti Ta Ti P Ti Ta Ti V Ti Ti Nb P Ti, ×2, 19.63, +7.0
Ti Ti Ti Ti Ta Ta P Ti Ti Ti V V Nb Nb P Ti, ×2, 19.61, +7.2
Ti Ti V Ti Ta Nb P Ti Ti Nb Ti Ti Ta Ti P V, ×2, 19.60, +6.1
Ti Ta V Ti Ti Ta P Ti Ti Nb V Ti Nb Ti P Ti, ×2, 19.61, +4.1
Ti Ti V Ti Ti Nb P Ti Nb Ta V Ti Ta Ti P Ti, ×2, 19.63, +5.8
Ti Ta V Ti Nb Ti P Ti Ti Nb V Ti Ta Ti P Ti, ×2, 19.64, +3.6
Ti Nb V Ti Ta Ti P Ti Ti Ta V Ti Ti Nb P Ti, ×2, 19.62, +2.8
Ti Ti V Ti Ta Ti P Ti Ti Ta V Ti Nb Nb P Ti, ×2, 19.62, +3.5
Ti Nb Ti Ti Ta Nb P Ti Ti Ti V V Ta Ti P Ti, ×2, 19.62, +6.1
Ti Ta V Ti Ta Nb P Ti Ti Nb V Ti Ti Ti P Ti, ×2, 19.64, +3.1
Ti Nb V Ti Nb Ta P Ti Ti Ta V Ti Ti Ti P Ti, ×2, 19.61, +5.4
Ti Nb V Ti Ta Ti P Ti Ti Nb V Ti Ta Ti P Ti, ×1, 19.64, +4.8
Ti Ti V Ti Ta Nb P Ti Ti Ta V Ti Ti Nb P Ti, ×2, 19.63, +6.1
Ti Ta V Ti Nb Ti P Ti Ta Ti V Ti Ti Nb P Ti, ×2, 19.63, +6.6
Ti Nb V Ti Ti Nb P Ti Ti Ta V Ti Ta Ti P Ti, ×2, 19.62, +3.1
Ti Ta V Ti Ta Ti P Ti Ti Nb V Ti Nb Ti P Ti, ×2, 19.64, +3.4
Ti Ta V Ti Nb Ti P Ti Nb Ti V Ti Ti Ta P Ti, ×2, 19.61, +6.4
Ti Ti V Ti Ti Ta P Ti Nb Ti V Ti Nb Ta P Ti, ×2, 19.64, +6.9
Ti Ta V Ti Ta Ti P V Ti Nb Ti Ti Ti Nb P Ti, ×2, 19.60, +7.1
Ti Ta V Ti Nb Nb P Ti Ti Ti V Ti Ti Ta P Ti, ×2, 19.61, +4.3
Ti Ti V Ti Nb Ta P V Ti Nb Ti Ti Ta Ti P Ti, ×2, 19.61, +4.8
Ti Ti Ti Ti Ta Ti P Ti Ti Ta V Ti Nb Nb P V, ×2, 19.59, +7.2
Ti Ta V V Nb Nb P Ti Ti Ti Ti Ti Ta Ti P Ti, ×2, 19.59, +7.1
Ti Ti V Ti Nb Ta P Ti Nb Ta V Ti Ti Ti P Ti, ×2, 19.63, +7.4
Ti Ta V Ti Nb Ti P Ti Ti Ta V Ti Ti Nb P Ti, ×2, 19.61, +2.9
Ti Ti V V Nb Ti P Ti Ti Ta Ti Ti Ta Nb P Ti, ×2, 19.61, +7.3
Ti Ta V V Nb Ti P Ti Ti Ta Ti Ti Ti Nb P Ti, ×2, 19.59, +7.2
Ti Nb Ti Ti Ta Nb P Ti Ti Ti V Ti Ta Ti P V, ×2, 19.62, +6.0
Ti Nb V Ti Ta Ti P V Ti Ti Ti Ti Ta Nb P Ti, ×2, 19.63, +4.1
Ti Ti V Ti Ta Ti P Ti Ti Nb V Ti Nb Ta P Ti, ×2, 19.62, +3.5
Ta Ta V Ti Nb Ti P Ti Ti Ti V Ti Ti Nb P Ti, ×2, 19.63, +6.8
Ti Ti V Ti Nb Ta P Ti Ti Ti V Ti Ta Nb P Ti, ×2, 19.64, +3.5
Ti Ta V Ti Nb Ti P Ti Nb Ti V Ti Ta Ti P Ti, ×2, 19.62, +7.0
Ti Ta V Ti Nb Ta P Ti Ti Ti V Ti Ti Nb P Ti, ×2, 19.62, +4.2
Ti Ti Ti Ti Ti Ta P Ti Ti Nb V Ti Nb Ta P V, ×2, 19.58, +7.1
Ti Ti V Ti Nb Nb P Ti Ti Ta V Ti Ta Ti P Ti, ×2, 19.64, +1.6
Ti Nb V Ti Ta Nb P V Ti Ti Ti Ti Ti Ta P Ti, ×2, 19.60, +7.2
Ti Ti V Ti Ti Ta P Ti Ti Nb V Ti Ta Nb P Ti, ×2, 19.63, +3.1
Ti Ti V Ti Ta Ta P Ti Ti Nb V Ti Nb Ti P Ti, ×2, 19.63, +1.9
Ti Ta V Ti Ti Ta P Ti Ti Nb V Ti Ti Nb P Ti, ×2, 19.61, +5.9
Ti Ti V Ti Nb Ta P Ti Nb Ti V Ti Ti Ta P Ti, ×2, 19.63, +6.5
Ti Nb V Ti Ta Ti P V Ti Ta Ti Ti Ti Nb P Ti, ×2, 19.60, +6.4
Ti Nb V Ti Ti Nb P Ti Ti Ti V Ti Ta Ta P Ti, ×2, 19.63, +4.3
Ti Ta Ti V Ta Ti P Ti Ti Ti V Ti Nb Nb P Ti, ×2, 19.58, +7.5
Ti Nb V Ti Ta Ti P Ti Ti Ti Ti V Ta Nb P Ti, ×2, 19.60, +6.1
Ti Nb Ti V Ta Ti P Ti Ti Ti V Ti Ta Nb P Ti, ×2, 19.60, +6.1
Ti Ta V Ti Ti Ti P Ti Ti Ta V Ti Nb Nb P Ti, ×2, 19.62, +3.4
Ti Ti V Ti Nb Ta P Ti Ti Ta V Ti Ti Nb P Ti, ×2, 19.62, +5.4
Ti Ti V Ti Nb Nb P Ti Ti Ta Ti Ti Ta Ti P V, ×2, 19.58, +7.6
Ti Ti V Ti Ta Nb P Ti Ti Ti V Ti Ta Nb P Ti, ×1, 19.64, +4.8
Ti Ta V Ti Ti Nb P Ti Ti Nb V Ti Ti Ta P Ti, ×2, 19.65, +4.9
Ti Ti V Ti Ti Nb P Ti Ti Nb V Ti Ta Ta P Ti, ×2, 19.64, +2.9
Ti Ti V Ti Nb Nb P Ti Ti Ta V Ti Ti Ta P Ti, ×2, 19.61, +4.4
Ti Nb V Ti Ta Nb P V Ti Ti Ti Ti Ta Ti P Ti, ×2, 19.61, +5.9
Ti Nb Ti Ti Ta Ti P Ti Ti Ti V Ti Ta Nb P V, ×2, 19.63, +3.3
Ti Ta Ti Ti Ta Ti P Ti Ti Ti V Ti Nb Nb P V, ×2, 19.62, +4.7
Ti Ti V Ti Nb Ta P Ti Nb Ti V Ti Ta Ti P Ti, ×2, 19.62, +6.7
Ti Ti Ti Ti Nb Nb P Ti Ti Ta V V Ta Ti P Ti, ×2, 19.61, +5.7
Ti Ta V Ti Ta Ti P Ti Nb Ti V Ti Ti Nb P Ti, ×2, 19.64, +5.9
Ti Ti V V Nb Nb P Ti Ti Ta Ti Ti Ta Ti P Ti, ×2, 19.61, +4.8
Ti Ta V Ti Nb Ti P Ti Ti Ti V Ti Ta Nb P Ti, ×2, 19.63, +1.9

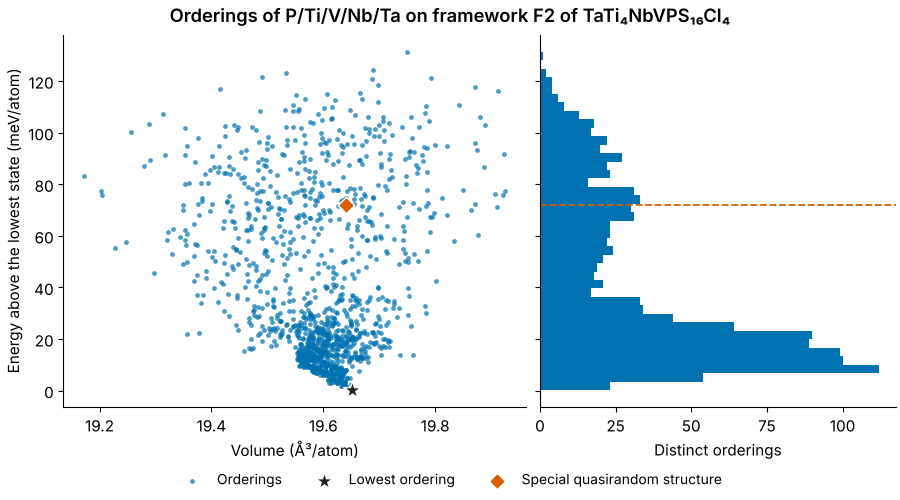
A sample of 1,258 orderings of P/Ti/V/Nb/Ta in the 56-atom cell of framework F2, weighted towards low energies, lies from +0.3 to +131.5 meV/atom once relaxed. The special quasirandom structure lies at +72.0.
